# Inelastic neutron scattering: Np5Ge4F28, polymorph S11

The nominal charges in Np5Ge4F28 are Np +4, Ge +2 and F -1.

The potential here is PET-OMat (pet-omat-s v1.0.0), an open one that learned PBE and covers these elements. It has no spin–orbit coupling, and no bar covers that. Np is given a mass of 237.05, and the heat and damage of radioactive decay are left out.

A neutron that creates a phonon loses that phonon's energy, so the scattering at each momentum transfer Q maps the spectrum. For one mode of angular frequency ω and eigenvector e, the strength is |Σ b·exp(−Q·U·Q/2)·(Q·e)/√m|²·(n + 1)·ħ/(2ω). Σ runs over the primitive cell's N atoms, b is the natural element's coherent scattering length in pymatgen's table, U the atom's mean square displacement, m its mass and n the mode's occupation. The dynamical matrix is taken at Q with the atoms' positions in its phases, so e already holds the phase factor through which the atoms interfere. S(Q, E) is the sum of the strengths in an energy bin, averaged over the directions of Q, and divided by N and by the bin's width. Modes under 0.1 THz are left out.

## Polymorph S11

The phonons are PET-OMat's, from a supercell of 333 atoms. In each of 40 shells of Q, 0.25 1/Å thick, 100 vectors were drawn at random. The table gives S(Q, E) in thousandths of fm² per meV and atom, averaged over ranges of Q in 1/Å. Empty rows are skipped. Below the optical modes the scattering comes from few of the vectors, and is the least sure. Warming fills the low modes, but its thermal factor also weakens every one-phonon line, so the warm spectrum can lie under the cold one at high energies.

| Energy (meV) | 20 K, Q 0 to 2 | 20 K, Q 2 to 4 | 20 K, Q 4 to 6 | 20 K, Q 6 to 8 | 20 K, Q 8 to 10 | 300 K, Q 2 to 10 |
| --- | --- | --- | --- | --- | --- | --- |
| 0.0 to 1.8 | 0.9 | 28.6 | 30.7 | 69.7 | 138.7 | 372.1 |
| 1.8 to 3.6 | 7.0 | 80.2 | 185.0 | 319.6 | 438.3 | 803.0 |
| 3.6 to 5.4 | 9.0 | 99.3 | 232.1 | 418.7 | 572.5 | 713.4 |
| 5.4 to 7.2 | 6.2 | 74.1 | 173.3 | 311.7 | 410.6 | 402.8 |
| 7.2 to 8.9 | 6.6 | 75.9 | 191.9 | 325.6 | 447.8 | 335.3 |
| 8.9 to 10.7 | 5.7 | 64.5 | 156.3 | 268.4 | 360.6 | 239.3 |
| 10.7 to 12.5 | 4.8 | 50.2 | 125.8 | 209.0 | 291.4 | 168.5 |
| 12.5 to 14.3 | 4.6 | 52.3 | 127.4 | 216.1 | 273.0 | 150.0 |
| 14.3 to 16.1 | 5.0 | 50.9 | 121.7 | 208.4 | 289.1 | 135.9 |
| 16.1 to 17.9 | 4.2 | 45.2 | 105.6 | 185.7 | 248.9 | 108.3 |
| 17.9 to 19.7 | 4.5 | 39.2 | 93.3 | 162.4 | 216.3 | 87.4 |
| 19.7 to 21.5 | 3.7 | 31.0 | 72.8 | 123.0 | 169.8 | 66.4 |
| 21.5 to 23.3 | 4.1 | 30.9 | 71.6 | 124.5 | 173.3 | 62.9 |
| 23.3 to 25.0 | 3.3 | 22.2 | 55.6 | 95.0 | 124.4 | 45.0 |
| 25.0 to 26.8 | 3.7 | 22.1 | 54.3 | 90.7 | 122.1 | 41.1 |
| 26.8 to 28.6 | 3.6 | 19.2 | 46.7 | 78.7 | 110.6 | 34.3 |
| 28.6 to 30.4 | 3.3 | 16.0 | 39.3 | 67.4 | 95.1 | 29.0 |
| 30.4 to 32.2 | 3.5 | 17.1 | 41.9 | 75.8 | 100.8 | 32.0 |
| 32.2 to 34.0 | 2.9 | 14.3 | 36.2 | 62.0 | 82.1 | 27.8 |
| 34.0 to 35.8 | 2.2 | 11.6 | 30.4 | 48.9 | 69.8 | 23.8 |
| 35.8 to 37.6 | 2.4 | 13.2 | 36.3 | 59.9 | 86.0 | 28.9 |
| 37.6 to 39.4 | 1.8 | 9.3 | 23.9 | 41.2 | 56.0 | 18.0 |
| 39.4 to 41.1 | 1.1 | 5.1 | 14.0 | 22.9 | 32.2 | 10.2 |
| 41.1 to 42.9 | 1.5 | 7.5 | 20.1 | 33.0 | 48.1 | 15.0 |
| 42.9 to 44.7 | 1.6 | 9.0 | 23.2 | 39.6 | 56.9 | 16.6 |
| 44.7 to 46.5 | 1.2 | 7.7 | 19.7 | 32.7 | 45.3 | 13.4 |
| 46.5 to 48.3 | 1.5 | 6.7 | 18.8 | 32.7 | 46.4 | 13.1 |
| 48.3 to 50.1 | 0.6 | 3.7 | 9.3 | 15.6 | 23.9 | 6.2 |
| 50.1 to 51.9 | 0.4 | 1.7 | 3.8 | 6.5 | 10.3 | 2.7 |
| 51.9 to 53.7 | 0.8 | 3.8 | 9.7 | 15.8 | 22.4 | 6.1 |
| 53.7 to 55.5 | 0.8 | 3.3 | 8.5 | 14.4 | 20.6 | 5.9 |
| 55.5 to 57.2 | 0.6 | 2.2 | 5.5 | 8.8 | 14.5 | 3.8 |
| 57.2 to 59.0 | 0.6 | 2.3 | 6.4 | 10.6 | 16.0 | 3.7 |
| 59.0 to 60.8 | 0.6 | 2.2 | 5.7 | 9.8 | 14.1 | 3.4 |
| 60.8 to 62.6 | 1.1 | 4.7 | 12.6 | 20.4 | 31.7 | 7.3 |
| 62.6 to 64.4 | 0.6 | 2.2 | 5.7 | 9.0 | 13.7 | 3.3 |
| 66.2 to 68.0 | 0.2 | 1.0 | 2.6 | 4.2 | 5.8 | 1.4 |
| 68.0 to 69.8 | 0.3 | 1.1 | 2.7 | 4.6 | 6.7 | 1.5 |

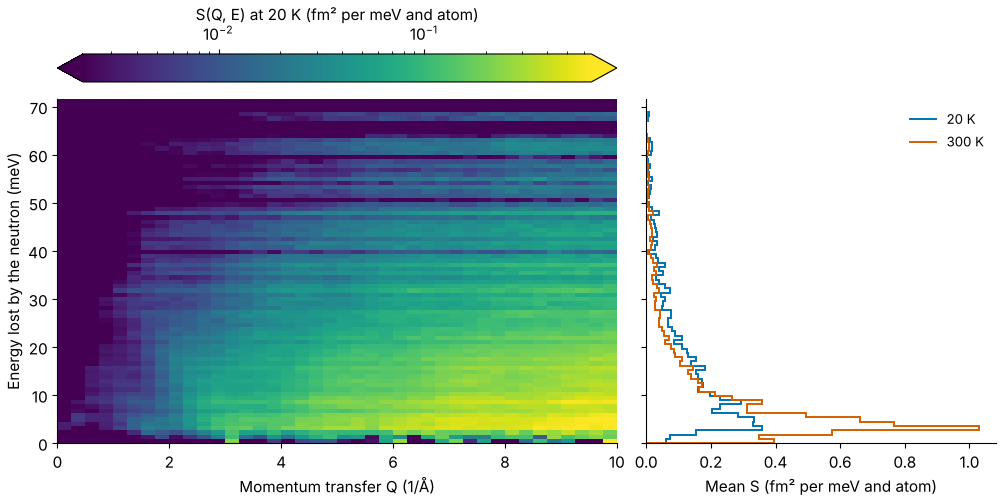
The coherent one-phonon scattering by a powder of S11 at 20 K (left, on a logarithmic scale), and its mean over Q from 2 to 10 1/Å at two temperatures (right). The speckle comes from sampling 100 vectors in each shell of Q.

These are the peaks of the mean spectrum at 20 K. A peak is a bin, 0.89 meV wide, that stands over three combined standard errors above the dip between it and any higher one. The search starts after the first bin that lies wholly above 0.1 THz, and at most the ten highest are listed.

| Energy (meV) | THz | S (fm² per meV and atom) | Standard error of S over ten batches of directions |
| --- | --- | --- | --- |
| 3.1 | 0.76 | 0.3575 | ±0.0065 |
| 8.5 | 2.05 | 0.2924 | ±0.0035 |
| 12.1 | 2.92 | 0.1769 | ±0.0023 |
| 15.7 | 3.79 | 0.1804 | ±0.0024 |
| 17.4 | 4.22 | 0.1546 | ±0.0015 |
| 21.9 | 5.30 | 0.1098 | ±0.0018 |
| 27.3 | 6.60 | 0.0779 | ±0.0014 |
| 30.0 | 7.25 | 0.0581 | ±0.0007 |
| 31.8 | 7.68 | 0.0728 | ±0.0009 |
| 37.1 | 8.98 | 0.0586 | ±0.0008 |

## Limits

As a test, six supercells were drawn from the harmonic phonons' own distribution of displacements, with zero-point motion. This is the rms force that the harmonic constants miss in them, as a share of the whole, at the first of 100, 300 and 600 K where it passes 40%. A large share need not shift an element's mean frequency much.

| T (K) | All atoms of S11 | F | Ge | Np |
| --- | --- | --- | --- | --- |
| 300 | 43% | 42% | 43% | 43% |

The bars cover the sampling alone. Incoherent scattering, absorption, scattering by several phonons and the modes' widths are left out, as is which Q and E an instrument can reach. For these phonons DFT's structure of S11 was relaxed afresh in PET-OMat, which changed it by 9.9% in volume and up to 1.10 Å in an atom's place. The phonons are those of the result, which can differ from the search's structure too. In S11 43% of the rms force at 300 K isn't harmonic, so its values at that temperature and above are rough. No separate long-range electric term is added to the phonons, so the splitting of longitudinal from transverse optical modes is missing at Γ and rough near it. The potential has no spins, and magnetic scattering is left out.


Relaxed in PET-OMat, S11 has the same structure as ordering F3-2 of S4, with no atom over 0.03 Å from its counterpart. So these
  values are that one structure's, and can't tell those polymorphs apart.